# Isotope shifts of the vibrations: Eu3Nb4CrO16, polymorph S1

The nominal charges in Eu3Nb4CrO16 are Eu +3, Nb +5, Cr +3 and O -2.

The modes are from r²SCAN+rVV10 with a Hubbard U of 3.61 eV on Cr and 3.21 eV on Eu, in our DFT code. The log of the vibrations tells of the spins and the U.

Changing an isotope changes the masses and leaves the force constants alone, so the shifts show which atoms each line belongs to. The dynamical matrix was built again from the force constants that were calculated for the vibrations at Γ, with each of the elements below in turn given another mass, and modes were paired by the overlap of their eigenvectors. A star marks a pair whose squared overlap is under 0.7, where the new mass mixes neighbouring modes and the shift means little. The masses are physical constants.

| Element | Usual mass (amu) | Substituted mass (amu) |
| --- | --- | --- |
| O | 15.999 | 17.999 |
| Cr | 51.996 | 53.939 |

| cm⁻¹ | Symmetry | O's share (%), and shift with ¹⁸O (cm⁻¹) | Cr's share (%), and shift with ⁵⁴Cr (cm⁻¹) |
| --- | --- | --- | --- |
| 53.8 | Bg | 19, -0.61 | 0, 0.00 |
| 54.2 | Bu | 25, -0.82 | 6, -0.06 |
| 54.3 | Au | 23, -0.78 | 7, -0.07 |
| 55.8 | Ag | 20, -0.70 | 0, 0.00 |
| 94.3 | Bu | 26, -1.50 | 12, -0.22 |
| 95.5 | Au | 22, -1.28 | 13, -0.23 |
| 105.5 | Ag | 19, -1.21 | 0, 0.00 |
| 115.0 | Bu | 24, -1.67 | 9, -0.20 |
| 116.9 | Bg | 19, -1.46 | 0, 0.00 |
| 121.5 | Bg | 6, -0.40 | 0, 0.00 |
| 122.7 | Au | 3, -0.22 | 0, -0.01 |
| 124.1 | Ag | 22, -1.77 | 0, 0.00 |
| 129.6 | Ag | 14, -1.14 | 0, 0.00 |
| 132.3 | Bg | 12, -0.88 | 0, 0.00 |
| 135.7 | Bu | 13, -1.18 | 3, -0.07 |
| 138.9 | Bg | 3, -0.29 | 1, -0.01 |
| 145.3 | Au | 11, -1.33 | 1, -0.03 |
| 146.8 | Bg | 22, -2.11 | 0, -0.01 |
| 148.0 | Au | 16, -1.19 | 2, -0.05 |
| 154.6 | Ag | 13, -1.24 | 3, -0.10 |
| 155.0 | Bg | 8, -0.75 | 1, -0.02 |
| 161.8 | Au | 10, -0.95 | 1, -0.02 |
| 162.7 | Ag | 23, -2.35 | 0, 0.00 |
| 165.2 | Bu | 38, -4.17 | 0, -0.01 |
| 169.6 | Bg | 16, -1.88 | 3, -0.09 |
| 174.0 | Au | 16, -1.76 | 0, -0.01 |
| 176.9 | Bg | 18, -2.00 | 1, -0.04 |
| 181.1 | Bu | 36, -4.07 | 4, -0.15 |
| 188.2 | Bu | 42, -4.94 | 6, -0.22 |
| 188.4 | Ag | 48, -5.41 | 0, 0.00 |
| 190.2 | Bu | 36, -4.11 | 0, -0.01 |
| 195.0 | Bu | 60, -6.65 | 1, -0.02 |
| 197.3 | Bg | 70, -8.08 | 5, -0.19 |
| 198.9 | Ag | 32, -4.56* | 3, -0.14 |
| 200.5 | Ag | 44, -5.27 | 6, -0.20 |
| 203.2 | Au | 58, -6.81 | 2, -0.09 |
| 206.5 | Bg | 52, -6.12 | 0, -0.02 |
| 207.2 | Ag | 62, -7.04 | 1, -0.04 |
| 209.0 | Bu | 53, -7.12 | 1, -0.03 |
| 209.7 | Au | 58, -7.23 | 1, -0.05 |
| 211.9 | Bu | 55, -5.97 | 9, -0.34 |
| 230.7 | Ag | 69, -9.38 | 0, -0.01 |
| 241.3 | Bg | 53, -8.12 | 21, -0.95 |
| 249.9 | Bu | 67, -10.31 | 1, -0.05 |
| 252.0 | Au | 92, -13.33 | 0, 0.00 |
| 253.4 | Ag | 67, -9.64 | 0, 0.00 |
| 254.8 | Bu | 79, -11.01 | 2, -0.08 |
| 255.6 | Ag | 88, -13.22 | 0, -0.01 |
| 256.2 | Bg | 83, -12.24 | 2, -0.10 |
| 265.6 | Bu | 52, -10.17 | 25, -1.28 |
| 269.0 | Bg | 51, -8.63 | 37, -2.06 |
| 272.1 | Au | 61, -11.29 | 6, -0.33 |
| 273.9 | Bu | 72, -9.43 | 9, -0.43 |
| 274.4 | Ag | 72, -10.66 | 2, -0.16 |
| 275.4 | Ag | 96, -15.40 | 0, -0.02 |
| 275.9 | Bg | 45, -6.10 | 26, -1.11 |
| 278.4 | Au | 84, -12.88 | 5, -0.27 |
| 282.1 | Bu | 67, -10.87 | 3, -0.14 |
| 285.7 | Ag | 38, -6.20* | 28, -2.03 |
| 285.8 | Bu | 70, -10.96 | 0, 0.00 |
| 288.1 | Ag | 60, -10.27* | 23, -0.66 |
| 291.0 | Bu | 72, -11.48 | 4, -0.20 |
| 292.6 | Ag | 63, -9.77 | 1, -0.03 |
| 293.8 | Au | 38, -5.63 | 5, -0.27 |
| 307.9 | Bu | 83, -14.59 | 6, -0.36 |
| 308.8 | Au | 38, -6.62 | 1, -0.03 |
| 314.8 | Bg | 40, -7.21 | 0, -0.03 |
| 315.7 | Au | 96, -17.42 | 0, -0.01 |
| 317.7 | Bg | 98, -17.76 | 1, -0.06 |
| 331.3 | Bg | 84, -15.63 | 10, -0.58 |
| 332.9 | Ag | 89, -16.76 | 3, -0.18 |
| 341.6 | Ag | 91, -17.77 | 0, 0.00 |
| 346.6 | Bu | 79, -15.95 | 14, -0.88 |
| 352.2 | Au | 91, -18.73 | 5, -0.34 |
| 356.5 | Bg | 97, -19.63 | 1, -0.07 |
| 362.7 | Au | 73, -15.24 | 17, -1.15 |
| 368.9 | Bg | 89, -18.44 | 6, -0.37 |
| 373.1 | Au | 93, -19.54 | 3, -0.21 |
| 378.5 | Bg | 40, -10.51 | 52, -3.66 |
| 392.6 | Ag | 96, -21.60 | 0, -0.02 |
| 396.3 | Au | 86, -19.33 | 1, -0.04 |
| 396.7 | Bu | 95, -21.49 | 0, -0.02 |
| 399.2 | Ag | 98, -22.42 | 0, -0.01 |
| 399.5 | Bg | 86, -19.59 | 0, -0.02 |
| 408.8 | Au | 85, -19.68 | 9, -0.67 |
| 411.0 | Bu | 76, -19.17* | 23, -1.86 |
| 414.0 | Bu | 84, -19.72* | 6, -0.49 |
| 417.1 | Bg | 88, -21.88 | 6, -0.52 |
| 419.8 | Bg | 83, -18.71 | 9, -0.58 |
| 420.8 | Bu | 62, -13.34 | 30, -2.07 |
| 421.4 | Ag | 93, -22.35 | 1, -0.05 |
| 428.2 | Ag | 77, -18.57 | 21, -1.59 |
| 429.3 | Au | 91, -22.16 | 5, -0.37 |
| 437.2 | Bg | 85, -19.63 | 9, -0.65 |
| 456.2 | Bu | 91, -23.28 | 7, -0.52 |
| 463.8 | Ag | 98, -26.06 | 0, -0.03 |
| 465.2 | Bg | 96, -25.34 | 2, -0.19 |
| 466.0 | Au | 95, -25.29 | 2, -0.19 |
| 477.5 | Bg | 93, -24.85 | 3, -0.21 |
| 479.0 | Bu | 99, -27.03 | 0, -0.01 |
| 483.1 | Ag | 99, -27.25 | 0, 0.00 |
| 484.9 | Bg | 98, -27.21 | 0, 0.00 |
| 490.6 | Au | 97, -27.08 | 1, -0.10 |
| 497.5 | Au | 97, -27.38 | 2, -0.14 |
| 500.3 | Bu | 92, -26.39 | 2, -0.15 |
| 508.5 | Ag | 92, -26.47 | 5, -0.44 |
| 513.8 | Bg | 96, -28.27 | 0, -0.01 |
| 514.6 | Bu | 89, -25.77 | 0, -0.04 |
| 521.0 | Au | 95, -28.36 | 2, -0.20 |
| 532.7 | Au | 93, -28.22 | 2, -0.22 |
| 538.5 | Ag | 91, -27.94 | 0, 0.00 |
| 559.9 | Bu | 89, -28.42 | 0, -0.02 |
| 578.5 | Bg | 95, -31.49 | 0, -0.03 |
| 579.4 | Ag | 90, -29.63 | 0, 0.00 |
| 590.5 | Au | 96, -32.36 | 0, 0.00 |
| 596.0 | Au | 93, -31.72 | 0, 0.00 |
| 600.9 | Bg | 93, -31.80 | 0, 0.00 |
| 612.4 | Bu | 89, -31.15 | 1, -0.06 |
| 615.3 | Au | 94, -33.01 | 0, 0.00 |
| 625.6 | Ag | 93, -33.26 | 0, 0.00 |
| 628.0 | Bg | 95, -34.11 | 0, -0.03 |
| 630.4 | Bu | 89, -31.85 | 0, -0.01 |
| 638.5 | Bg | 97, -35.30 | 1, -0.13 |
| 641.6 | Au | 89, -32.68 | 0, 0.00 |
| 644.5 | Ag | 91, -33.42 | 0, 0.00 |
| 647.0 | Bu | 86, -31.41 | 1, -0.11 |
| 649.5 | Au | 88, -32.35 | 0, 0.00 |
| 653.9 | Bg | 87, -32.23 | 0, -0.03 |
| 664.2 | Au | 96, -36.41 | 0, 0.00 |
| 664.6 | Bg | 87, -32.96 | 1, -0.06 |
| 769.1 | Au | 99, -43.37 | 0, -0.02 |
| 777.3 | Bg | 99, -44.00 | 0, -0.01 |
| 782.3 | Au | 99, -44.28 | 0, 0.00 |
| 786.7 | Bu | 94, -42.12 | 0, -0.02 |
| 789.5 | Bg | 99, -44.70 | 0, 0.00 |
| 792.7 | Ag | 94, -42.48 | 0, 0.00 |
| 798.3 | Bu | 90, -41.22 | 5, -0.74 |
| 808.6 | Ag | 96, -44.29 | 0, -0.06 |
| 833.0 | Ag | 82, -38.83 | 0, 0.00 |
| 835.7 | Bu | 82, -38.59 | 0, -0.06 |
| 838.1 | Ag | 81, -38.32 | 0, 0.00 |

For a small change of mass, or a mode that the element dominates, and unless the mode mixes with a near one of its own symmetry, a shift is close to ω[√(1 − s(1 − m/m′)) − 1], where m and m′ are the two masses and s is the element's share of the kinetic energy. That is exact for a diatomic molecule, and for any mode to first order in the change of mass. For the mode at 789 cm⁻¹ (Bg) with ¹⁸O that is 789.5 × [√(1 − 0.990 × 0.1111) − 1] = -44.71 cm⁻¹, against -44.70 from the whole matrix. The shifts are harmonic, and leave out the change of volume and the disorder of a mixture of isotopes.

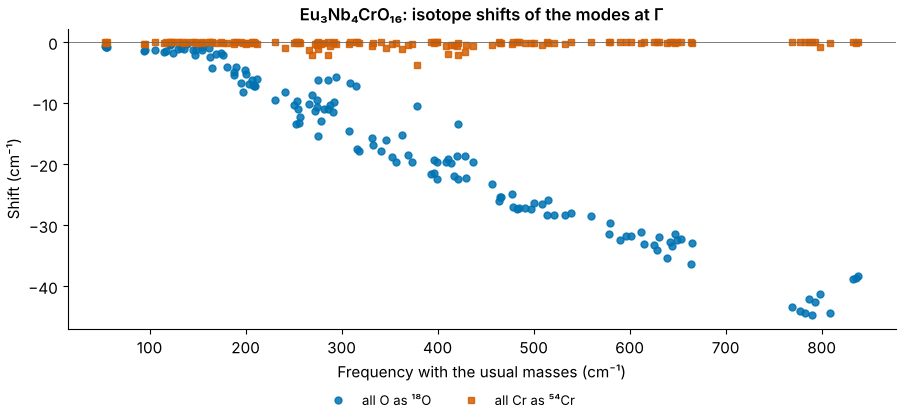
How far each real mode at Γ of polymorph S1 of Eu3Nb4CrO16 moves when all atoms of one element are given another isotope's mass.
